# The electronic properties of each polymorph of Mg5Sb4S2O9

The nominal charges in Mg5Sb4S2O9 are Mg +2, Sb +3, S -2 and O -2. A search with a learned interatomic potential found its low states, of which a few were chosen to stand for the rest. The states were relaxed in DFT (VASP 6.6.1, r²SCAN+rVV10, PAW, a cutoff of 600 eV, no spin-orbit coupling and no U), keeping their symmetry. They were picked by the potential's energies, as the lowest states of the close polymorphs and of some unlike ones, with samples of the orderings, so some low states are left out. The relaxations used a coarser k-mesh than the final energies and bands. A structure is given by its space group, its conventional cell in Å and degrees, and one atom of each site, with its Wyckoff position and fractional coordinates. Wave vectors and meshes refer to the primitive cell that was calculated, which isn't always the one printed. An atom's neighbours are those within 1.2 times the distance of its nearest, with each distance scaled by the two atoms' covalent radii, and any within the sum of those radii.

The states, with their space group (at a looser tolerance than in the listed structures), their energy in meV per atom above the lowest in DFT and in the learned potential, their volume in Å³/atom, and their r²SCAN+rVV10 gap in eV:
S1 (an ordered state), P-1: 0.0, 0.0, 16.16, 2.75 (4.14 in the hybrid)
F1-1 (one ordering of polymorph F1), P1: +8.5, +7.1, 16.63, 2.57 (3.98 in the hybrid)
S11 (an ordered state), P1: +8.8, +9.5, 15.72, 2.36 (3.66 in the hybrid)
F3-1 (one ordering of polymorph F3), P1: +8.8, +10.0, 15.52, 2.59 (3.93 in the hybrid)
F3-2 (an ordering of polymorph F3), P1: +10.4, +11.3, 16.61, 2.46 (3.84 in the hybrid)
F3-5 (an ordering of polymorph F3), P1: +18.0, +17.0, 16.36, 2.34 (3.71 in the hybrid)
F1-SQS (a special quasirandom structure of polymorph F1), P1: +64.4, +69.6, 16.26, 1.93 (3.18 in the hybrid)
The hybrid's share of exact exchange is 1/ε∞. For S11, F1-SQS, F1-1, F3-1, F3-5 and F3-2 it was taken from another low structure's ε∞. Any other ordering takes its framework's.

The polymorphs in DFT, with the static energy of the lowest state calculated for each, in meV per atom above the lowest of all and then against the competing mixture:
S1: 0.0, +81.7
F1: +8.5, +90.2
S11: +8.8, +90.5
F3: +8.8, +90.5
Of the potential's leading polymorphs, S51 and S115 have no DFT result.
In static DFT Mg5Sb4S2O9 lies 81.7 meV/atom above MgO, MgSb2O4 and Sb2S3, which are DFT's lowest mixture of the solids that the potential put in a mixture at any temperature. With the potential's free energies shifted by DFT, the lowest polymorph with DFT and its free energy above the products in meV per atom are S1 at +80.1 at 100 K, S1 at +78.0 at 300 K, S1 at +76.2 at 450 K, S1 at +74.4 at 600 K and S1 at +70.7 at 900 K. On that basis, at 100, 300, 450, 600 and 900 K Mg5Sb4S2O9 is unstable, and would split into MgO, MgSb2O4 and Sb2S3.

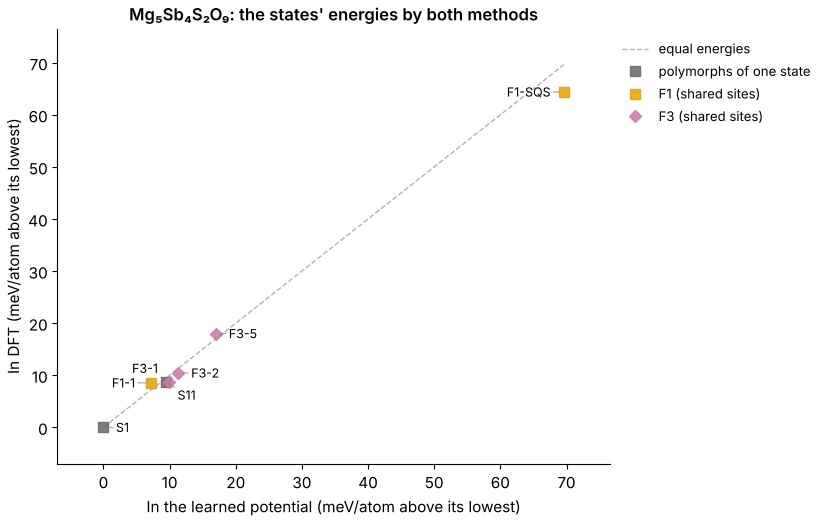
The static energies of the 7 states relaxed in r²SCAN+rVV10 against the learned potential's, by polymorph. Both put S1 lowest. After a common shift the two differ by 2.0 meV/atom, as a root mean square.

## Each polymorph's properties

Each polymorph has its own properties, averaged over its own orderings and no others. An ordering's share is the potential's, for all the orderings that it stands for, times the Boltzmann factor of what DFT changes in the energy of its cell. Where one ordering's DFT energy is rough, its polymorph keeps the potential's shares, and DFT moves no weight. An error of 1 meV per atom in a large cell is several kT, so DFT's shares can fall on one ordering by chance, and the average under the potential's own shares follows in brackets. The spread is that over the orderings. The polymorphs' properties are for static structures, with no thermal expansion and no shift of the gap by vibrations.

Polymorph S1, from its one ordering with a weight in DFT, S1:
volume: 16.16 Å³/atom
r²SCAN+rVV10 gap: 2.753 eV
r²SCAN+rVV10 direct gap: 2.792 eV
gap in the hybrid: 4.142 eV
mean inverse hole mass: 0.44 per electron mass
mean inverse electron mass: 0.72 per electron mass
framework's ε∞: 4.20

Polymorph F1, from its one ordering with a weight in DFT, F1-1:
volume: 16.63 Å³/atom
r²SCAN+rVV10 gap: 2.569 eV
r²SCAN+rVV10 direct gap: 2.633 eV
gap in the hybrid: 3.980 eV
mean inverse hole mass: 0.73 per electron mass
mean inverse electron mass: 0.48 per electron mass

Polymorph S11, which is taken as one ordered structure:
volume: 15.72 Å³/atom
r²SCAN+rVV10 gap: 2.363 eV
r²SCAN+rVV10 direct gap: 2.494 eV
gap in the hybrid: 3.665 eV
mean inverse hole mass: 0.49 per electron mass
mean inverse electron mass: 0.67 per electron mass

Polymorph F3 at 100 K: F3-1 100%. That is 1.0 effective orderings, and DFT moved 0.2% of the weight.
volume: 15.52 Å³/atom, spread 0.02 (15.52)
r²SCAN+rVV10 gap: 2.594 eV, spread 0.003 (2.594)
r²SCAN+rVV10 direct gap: 2.731 eV, spread 0.006 (2.730)
gap in the hybrid: 3.934 eV, spread 0.002 (3.934)
mean inverse hole mass: 0.52 per electron mass, spread 0.00 (0.52)
mean inverse electron mass: 0.67 per electron mass, spread 0.00 (0.67)

Polymorph F3 at 200 K: F3-1 98%, F3-2 2.1%. That is 1.0 effective orderings, and DFT moved 2.2% of the weight.
volume: 15.54 Å³/atom, spread 0.16 (15.57)
r²SCAN+rVV10 gap: 2.591 eV, spread 0.019 (2.588)
r²SCAN+rVV10 direct gap: 2.725 eV, spread 0.037 (2.720)
gap in the hybrid: 3.932 eV, spread 0.014 (3.930)
mean inverse hole mass: 0.52 per electron mass, spread 0.03 (0.53)
mean inverse electron mass: 0.67 per electron mass, spread 0.02 (0.66)

Polymorph F3 at 300 K: F3-1 93%, F3-2 7.1%. That is 1.1 effective orderings, and DFT moved 4.2% of the weight.
volume: 15.60 Å³/atom, spread 0.28 (15.64)
r²SCAN+rVV10 gap: 2.585 eV, spread 0.035 (2.579)
r²SCAN+rVV10 direct gap: 2.712 eV, spread 0.068 (2.701)
gap in the hybrid: 3.927 eV, spread 0.025 (3.923)
mean inverse hole mass: 0.53 per electron mass, spread 0.05 (0.54)
mean inverse electron mass: 0.66 per electron mass, spread 0.04 (0.65)

Polymorph F3 at 450 K: F3-1 85%, F3-2 15%. That is 1.4 effective orderings, and DFT moved 5.9% of the weight.
volume: 15.69 Å³/atom, spread 0.39 (15.75)
r²SCAN+rVV10 gap: 2.573 eV, spread 0.049 (2.564)
r²SCAN+rVV10 direct gap: 2.690 eV, spread 0.095 (2.674)
gap in the hybrid: 3.919 eV, spread 0.035 (3.912)
mean inverse hole mass: 0.55 per electron mass, spread 0.07 (0.55)
mean inverse electron mass: 0.64 per electron mass, spread 0.06 (0.63)

Polymorph F3 at 600 K: F3-1 77%, F3-2 21%, F3-5 1.2%. That is 1.6 effective orderings, and DFT moved 8.0% of the weight.
volume: 15.76 Å³/atom, spread 0.45 (15.84)
r²SCAN+rVV10 gap: 2.562 eV, spread 0.060 (2.546)
r²SCAN+rVV10 direct gap: 2.670 eV, spread 0.113 (2.645)
gap in the hybrid: 3.911 eV, spread 0.045 (3.897)
mean inverse hole mass: 0.56 per electron mass, spread 0.07 (0.56)
mean inverse electron mass: 0.63 per electron mass, spread 0.08 (0.61)

Polymorph F3 at 750 K: F3-1 71%, F3-2 25%, F3-5 4.0%. That is 1.8 effective orderings, and DFT moved 10% of the weight.
volume: 15.83 Å³/atom, spread 0.48 (15.92)
r²SCAN+rVV10 gap: 2.550 eV, spread 0.073 (2.525)
r²SCAN+rVV10 direct gap: 2.650 eV, spread 0.127 (2.615)
gap in the hybrid: 3.901 eV, spread 0.057 (3.879)
mean inverse hole mass: 0.56 per electron mass, spread 0.08 (0.57)
mean inverse electron mass: 0.62 per electron mass, spread 0.09 (0.59)

Polymorph F3 at 900 K: F3-1 64%, F3-2 27%, F3-5 8.8%. That is 2.0 effective orderings, and DFT moved 13% of the weight.
volume: 15.89 Å³/atom, spread 0.50 (15.99)
r²SCAN+rVV10 gap: 2.535 eV, spread 0.085 (2.502)
r²SCAN+rVV10 direct gap: 2.628 eV, spread 0.139 (2.584)
gap in the hybrid: 3.888 eV, spread 0.070 (3.859)
mean inverse hole mass: 0.57 per electron mass, spread 0.08 (0.57)
mean inverse electron mass: 0.60 per electron mass, spread 0.10 (0.56)

Polymorph F3 at 1050 K: F3-1 57%, F3-2 28%, F3-5 15%. That is 2.3 effective orderings, and DFT moved 16% of the weight.
volume: 15.95 Å³/atom, spread 0.50 (16.05)
r²SCAN+rVV10 gap: 2.518 eV, spread 0.097 (2.481)
r²SCAN+rVV10 direct gap: 2.605 eV, spread 0.149 (2.557)
gap in the hybrid: 3.873 eV, spread 0.082 (3.840)
mean inverse hole mass: 0.57 per electron mass, spread 0.08 (0.57)
mean inverse electron mass: 0.58 per electron mass, spread 0.12 (0.54)

Polymorph F3 at 1200 K: F3-1 51%, F3-2 27%, F3-5 22%. That is 2.6 effective orderings, and DFT moved 17% of the weight.
volume: 16.00 Å³/atom, spread 0.50 (16.10)
r²SCAN+rVV10 gap: 2.500 eV, spread 0.105 (2.462)
r²SCAN+rVV10 direct gap: 2.581 eV, spread 0.155 (2.533)
gap in the hybrid: 3.858 eV, spread 0.090 (3.824)
mean inverse hole mass: 0.57 per electron mass, spread 0.08 (0.57)
mean inverse electron mass: 0.56 per electron mass, spread 0.12 (0.51)

Polymorph F3 at 1500 K: F3-1 39%, F3-5 37%, F3-2 24%. That is 2.9 effective orderings, and DFT moved 16% of the weight.
volume: 16.09 Å³/atom, spread 0.47 (16.17)
r²SCAN+rVV10 gap: 2.467 eV, spread 0.113 (2.433)
r²SCAN+rVV10 direct gap: 2.538 eV, spread 0.160 (2.495)
gap in the hybrid: 3.828 eV, spread 0.100 (3.797)
mean inverse hole mass: 0.57 per electron mass, spread 0.07 (0.56)
mean inverse electron mass: 0.52 per electron mass, spread 0.13 (0.48)

Polymorph F3 at 1800 K: F3-5 50%, F3-1 31%, F3-2 20%. That is 2.6 effective orderings, and DFT moved 13% of the weight.
volume: 16.15 Å³/atom, spread 0.43 (16.22)
r²SCAN+rVV10 gap: 2.439 eV, spread 0.113 (2.411)
r²SCAN+rVV10 direct gap: 2.503 eV, spread 0.155 (2.468)
gap in the hybrid: 3.802 eV, spread 0.101 (3.777)
mean inverse hole mass: 0.56 per electron mass, spread 0.07 (0.56)
mean inverse electron mass: 0.49 per electron mass, spread 0.13 (0.46)

The average r²SCAN+rVV10 gap of polymorph F3 at 300 K, as each ordering's share times its value:
F3-1: 0.9287 × 2.594 = 2.4092
F3-2: 0.0713 × 2.460 = 0.1754
The sum is 2.5846 over shares of 1.0000, which gives 2.585 eV.

The average r²SCAN+rVV10 gap of polymorph F3 at 900 K, as each ordering's share times its value:
F3-1: 0.6401 × 2.594 = 1.6605
F3-2: 0.2720 × 2.460 = 0.6691
F3-5: 0.0879 × 2.335 = 0.2053
The sum is 2.5350 over shares of 1.0000, which gives 2.535 eV.

The mean density of states of polymorph S1 at 300 K, per eV and atom, every 0.2 eV from -8 eV, with each ordering's valence top or Fermi level at 0:
0.22 0.22 0.24 0.02 0.00 0.00 0.00 0.00 0.00 0.00 0.00 0.00 0.00 0.19 0.58 0.60 0.65 0.63 0.52 0.66 0.69 0.55 0.68 0.62 0.63 0.64 0.57 0.54 0.76 0.93 0.97 0.98 0.87 0.68 0.51 0.45 0.44 0.46 0.35 0.23 0.09 0.01 0.00 0.00 0.00 0.00 0.00 0.00 0.00 0.00 0.00 0.00 0.00 0.01 0.11 0.29 0.32 0.32 0.27 0.32 0.25 0.27 0.32 0.28 0.33 0.32 0.32 0.34 0.34 0.32 0.17 0.11 0.14 0.15 0.26 0.20 0.16 0.22 0.26 0.31 0.35 0.34 0.34 0.41 0.43 0.46 0.44 0.44 0.35 0.39 0.36 0.36

The mean density of states of polymorph S1 at 900 K, per eV and atom, every 0.2 eV from -8 eV, with each ordering's valence top or Fermi level at 0:
0.22 0.22 0.24 0.02 0.00 0.00 0.00 0.00 0.00 0.00 0.00 0.00 0.00 0.19 0.58 0.60 0.65 0.63 0.52 0.66 0.69 0.55 0.68 0.62 0.63 0.64 0.57 0.54 0.76 0.93 0.97 0.98 0.87 0.68 0.51 0.45 0.44 0.46 0.35 0.23 0.09 0.01 0.00 0.00 0.00 0.00 0.00 0.00 0.00 0.00 0.00 0.00 0.00 0.01 0.11 0.29 0.32 0.32 0.27 0.32 0.25 0.27 0.32 0.28 0.33 0.32 0.32 0.34 0.34 0.32 0.17 0.11 0.14 0.15 0.26 0.20 0.16 0.22 0.26 0.31 0.35 0.34 0.34 0.41 0.43 0.46 0.44 0.44 0.35 0.39 0.36 0.36

The mean density of states of polymorph F1 at 300 K, per eV and atom, every 0.2 eV from -8 eV, with each ordering's valence top or Fermi level at 0:
0.26 0.28 0.05 0.00 0.00 0.00 0.00 0.00 0.00 0.00 0.00 0.04 0.39 0.67 0.69 0.59 0.51 0.44 0.55 0.78 0.61 0.60 0.62 0.68 0.66 0.61 0.75 0.87 0.83 0.88 0.87 0.63 0.47 0.42 0.36 0.34 0.23 0.40 0.47 0.45 0.10 0.00 0.00 0.00 0.00 0.00 0.00 0.00 0.00 0.00 0.00 0.00 0.00 0.10 0.29 0.30 0.37 0.25 0.31 0.25 0.23 0.40 0.35 0.24 0.27 0.25 0.30 0.24 0.21 0.21 0.32 0.28 0.17 0.29 0.21 0.22 0.29 0.37 0.33 0.32 0.31 0.39 0.45 0.45 0.42 0.47 0.43 0.43 0.35 0.39 0.31

The mean density of states of polymorph F1 at 900 K, per eV and atom, every 0.2 eV from -8 eV, with each ordering's valence top or Fermi level at 0:
0.26 0.28 0.05 0.00 0.00 0.00 0.00 0.00 0.00 0.00 0.00 0.04 0.39 0.67 0.69 0.59 0.51 0.44 0.55 0.78 0.61 0.60 0.62 0.68 0.66 0.61 0.75 0.87 0.83 0.88 0.87 0.63 0.47 0.42 0.36 0.34 0.23 0.40 0.47 0.45 0.10 0.00 0.00 0.00 0.00 0.00 0.00 0.00 0.00 0.00 0.00 0.00 0.00 0.10 0.29 0.30 0.37 0.25 0.31 0.25 0.23 0.40 0.35 0.24 0.27 0.25 0.30 0.24 0.21 0.21 0.32 0.28 0.17 0.29 0.21 0.22 0.29 0.37 0.33 0.32 0.31 0.39 0.45 0.45 0.42 0.47 0.43 0.43 0.35 0.39 0.31

The mean density of states of polymorph F3 at 300 K, per eV and atom, every 0.2 eV from -8 eV, with each ordering's valence top or Fermi level at 0:
0.21 0.14 0.04 0.00 0.00 0.00 0.00 0.00 0.00 0.00 0.00 0.09 0.45 0.56 0.45 0.59 0.61 0.70 0.65 0.49 0.57 0.64 0.61 0.61 0.60 0.61 0.70 0.80 0.87 1.03 0.85 0.68 0.54 0.44 0.41 0.37 0.33 0.40 0.31 0.36 0.17 0.01 0.00 0.00 0.00 0.00 0.00 0.00 0.00 0.00 0.00 0.00 0.00 0.09 0.32 0.21 0.30 0.25 0.31 0.25 0.32 0.34 0.31 0.30 0.28 0.23 0.25 0.26 0.30 0.29 0.31 0.16 0.16 0.22 0.27 0.20 0.18 0.25 0.23 0.32 0.22 0.34 0.35 0.43 0.46 0.38 0.51 0.56 0.41 0.46 0.43

The mean density of states of polymorph F3 at 900 K, per eV and atom, every 0.2 eV from -8 eV, with each ordering's valence top or Fermi level at 0:
0.24 0.16 0.04 0.00 0.00 0.00 0.00 0.00 0.00 0.00 0.01 0.09 0.39 0.57 0.53 0.61 0.59 0.65 0.62 0.54 0.59 0.64 0.62 0.61 0.61 0.60 0.72 0.82 0.86 0.99 0.88 0.69 0.55 0.43 0.38 0.34 0.31 0.41 0.35 0.35 0.15 0.01 0.00 0.00 0.00 0.00 0.00 0.00 0.00 0.00 0.00 0.00 0.02 0.12 0.30 0.25 0.30 0.27 0.32 0.24 0.30 0.36 0.34 0.31 0.25 0.21 0.23 0.26 0.29 0.29 0.33 0.19 0.18 0.21 0.25 0.21 0.19 0.27 0.26 0.32 0.26 0.37 0.36 0.42 0.46 0.39 0.48 0.50 0.39 0.44

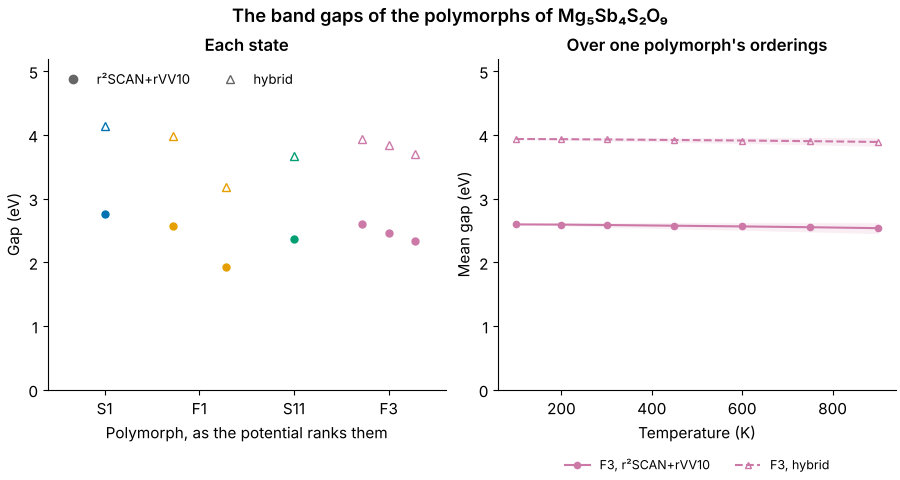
Left, the gaps of each polymorph's states that have DFT, with the hybrid's as triangles; in r²SCAN+rVV10 S1 has 2.75 eV. Right, each polymorph with shared sites averaged over its own static orderings alone, with their spread shaded. In r²SCAN+rVV10 F3 has 2.58 eV at 300 K and 2.53 at 900 K.

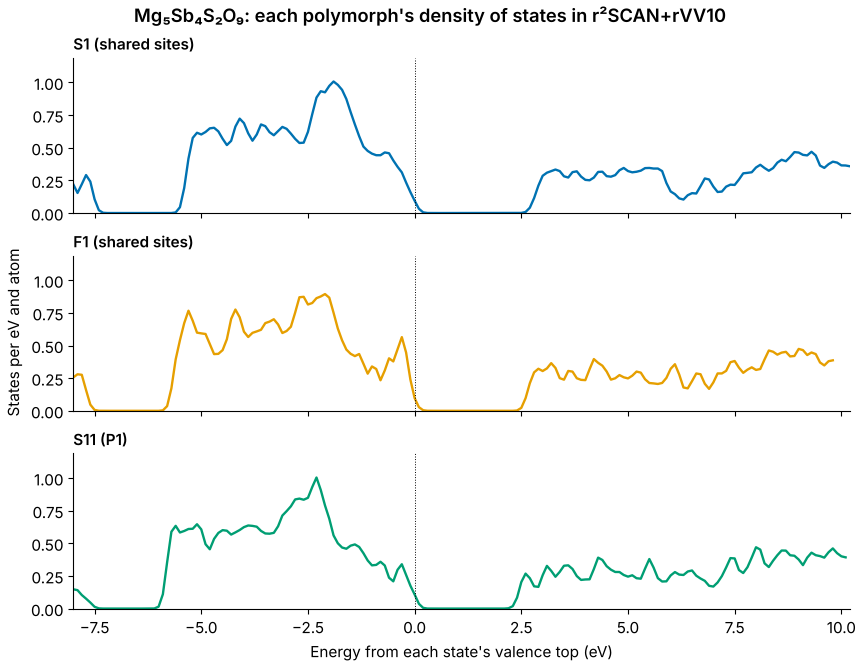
The density of states of S1, F1 and S11, the lowest 3 polymorphs in the potential at 300 K that have DFT. Each state's valence top is put at 0, and each is smeared by 0.1 eV.
